# Infrared spectrum and reflectivity: Ba2Ge3Br16, polymorph S1

The nominal charges in Ba2Ge3Br16 are Ba +2, Ge +4 and Br -1.

## The lines

A vibration absorbs infrared light if it moves charge. Its dipole p is the sum over the atoms of the Born charge times the mass-weighted eigenvector over the root of the mass. The modes are from r²SCAN+rVV10 and the Born charges from r²SCAN, both in our DFT code. A line's strength, averaged over directions, is 974.88 |p|² in km/mol of cells, with p in e/√amu. For the strongest, at 306 cm⁻¹ (A), that is 974.88 × 0.52288 = 509.7 km/mol, or 254.9 for each of the cell's 2 formula units.

| cm⁻¹ | µm | Symmetry | Strength (km/mol per formula unit) | Share of all (%) | Share along x, y, z (%) | Kinetic energy and motion |
| --- | --- | --- | --- | --- | --- | --- |
| 11.5 | 871.8 | A | 0.0134 | 0.0 | 0 99 0 | Br 70%, Ba 20% |
| 14.2 | 703.7 | A | 0.0139 | 0.0 | 1 99 0 | Br 77%; shifts GeBr₄ groups |
| 18.1 | 552.5 | A | 0.0018 | 0.0 | 2 18 80 | Br 81%, Ge 16%; shifts GeBr₄ groups |
| 20.6 | 485.2 | A | 0.0373 | 0.0 | 7 1 93 | Br 72%, Ba 17%; shifts GeBr₄ groups |
| 24.6 | 405.7 | A | 0.0628 | 0.0 | 3 90 6 | Br 85%; shifts GeBr₄ groups |
| 25.2 | 397.2 | A | 0.109 | 0.0 | 83 10 7 | Br 95%; turns GeBr₄ groups |
| 26.4 | 378.8 | A | 0.365 | 0.0 | 89 0 11 | Br 89%; turns GeBr₄ groups |
| 26.9 | 371.8 | A | 0.0111 | 0.0 | 18 12 71 | Br 93%; turns GeBr₄ groups |
| 27.1 | 368.4 | A | 0.0464 | 0.0 | 74 0 26 | Br 86% |
| 27.7 | 360.5 | A | 0.0368 | 0.0 | 2 0 98 | Br 82% |
| 28.7 | 348.9 | A | 0.0142 | 0.0 | 65 9 26 | Br 84% |
| 29.7 | 336.9 | A | 0.0963 | 0.0 | 17 2 80 | Br 79%; shifts GeBr₄ groups |
| 31.2 | 320.8 | A | 0.0647 | 0.0 | 8 23 69 | Br 90%; turns GeBr₄ groups |
| 31.3 | 319.5 | A | 0.0140 | 0.0 | 89 0 11 | Br 89% |
| 31.7 | 315.2 | A | 0.112 | 0.0 | 97 0 2 | Br 90%; turns GeBr₄ groups |
| 32.5 | 307.7 | A | 0.0724 | 0.0 | 7 1 93 | Br 83%; shifts GeBr₄ groups |
| 33.1 | 301.8 | A | 0.0837 | 0.0 | 26 28 46 | Br 80%, Ge 18%; shifts GeBr₄ groups |
| 33.9 | 294.7 | A | 0.0125 | 0.0 | 1 44 55 | Br 86%; shifts GeBr₄ groups |
| 34.2 | 292.4 | A | 0.110 | 0.0 | 0 97 3 | Br 80%, Ge 18%; shifts GeBr₄ groups |
| 35.9 | 278.6 | A | 0.0085 | 0.0 | 74 1 25 | Br 90%; turns GeBr₄ groups |
| 36.3 | 275.5 | A | 0.0095 | 0.0 | 52 24 25 | Br 95%; turns GeBr₄ groups |
| 37.2 | 269.0 | A | 0.138 | 0.0 | 12 87 1 | Br 87% |
| 37.5 | 266.4 | A | 0.0291 | 0.0 | 1 44 55 | Br 94%; turns GeBr₄ groups |
| 38.0 | 263.3 | A | 0.0172 | 0.0 | 37 54 9 | Br 92%; turns GeBr₄ groups |
| 38.6 | 259.3 | A | 0.0605 | 0.0 | 22 72 6 | Br 92%; turns GeBr₄ groups |
| 39.0 | 256.4 | A | 0.0437 | 0.0 | 45 10 45 | Br 90%; turns GeBr₄ groups |
| 39.6 | 252.5 | A | 0.0488 | 0.0 | 0 99 1 | Br 85%; shifts GeBr₄ groups |
| 41.5 | 240.8 | A | 0.0812 | 0.0 | 26 0 74 | Br 87%; shifts GeBr₄ groups |
| 42.0 | 238.0 | A | 0.0876 | 0.0 | 2 20 78 | Br 97%; turns GeBr₄ groups |
| 42.9 | 233.0 | A | 0.137 | 0.0 | 5 86 9 | Br 85% |
| 44.2 | 226.5 | A | 0.0795 | 0.0 | 8 29 63 | Br 97%; turns GeBr₄ groups |
| 45.8 | 218.3 | A | 0.234 | 0.0 | 99 0 0 | Br 94%; turns GeBr₄ groups |
| 48.3 | 207.1 | A | 0.347 | 0.0 | 22 76 2 | Br 77% |
| 48.9 | 204.7 | A | 0.271 | 0.0 | 97 1 2 | Br 87% |
| 51.4 | 194.5 | A | 1.05 | 0.1 | 96 1 2 | Br 82% |
| 53.5 | 186.9 | A | 0.0094 | 0.0 | 64 36 0 | Br 75%, Ba 22% |
| 55.8 | 179.2 | A | 0.472 | 0.0 | 2 98 0 | Ba 50%, Br 48% |
| 56.3 | 177.5 | A | 0.314 | 0.0 | 0 99 1 | Br 49%, Ba 49% |
| 57.6 | 173.5 | A | 0.0342 | 0.0 | 98 1 1 | Br 91%; turns GeBr₄ groups |
| 61.3 | 163.0 | A | 0.0023 | 0.0 | 0 100 0 | Br 67%, Ba 33% |
| 62.6 | 159.6 | A | 2.50 | 0.1 | 0 100 0 | Br 67%, Ba 31% |
| 65.4 | 152.8 | A | 0.0009 | 0.0 | 36 64 0 | Ba 66%, Br 33% |
| 69.1 | 144.7 | A | 0.0017 | 0.0 | 79 17 4 | Ba 72%, Br 28% |
| 69.3 | 144.4 | A | 0.0042 | 0.0 | 85 5 10 | Br 84%, Ba 15% |
| 72.2 | 138.5 | A | 0.194 | 0.0 | 6 93 0 | Br 73%, Ba 27% |
| 72.8 | 137.4 | A | 0.700 | 0.0 | 99 1 0 | Br 99%; bends GeBr₄ groups |
| 74.6 | 134.1 | A | 0.0029 | 0.0 | 9 11 80 | Br 100%; bends GeBr₄ groups |
| 74.8 | 133.7 | A | 0.984 | 0.1 | 84 16 0 | Br 96%; bends GeBr₄ groups |
| 77.5 | 129.0 | A | 0.0827 | 0.0 | 5 95 0 | Br 92% |
| 78.9 | 126.8 | A | 2.18 | 0.1 | 36 62 2 | Br 89% |
| 79.1 | 126.3 | A | 14.5 | 0.9 | 86 8 6 | Br 93% |
| 79.7 | 125.5 | A | 11.8 | 0.7 | 11 88 1 | Br 75%, Ba 25% |
| 79.7 | 125.4 | A | 1.91 | 0.1 | 39 59 1 | Br 84%, Ba 15% |
| 81.3 | 123.0 | A | 0.199 | 0.0 | 60 15 25 | Br 98%; bends GeBr₄ groups |
| 82.5 | 121.2 | A | 0.0150 | 0.0 | 9 35 56 | Br 97%; bends GeBr₄ groups |
| 83.2 | 120.3 | A | 8.24 | 0.5 | 34 0 66 | Br 78%, Ba 22% |
| 83.6 | 119.6 | A | 0.0969 | 0.0 | 54 4 42 | Br 98%; bends GeBr₄ groups |
| 84.3 | 118.7 | A | 0.249 | 0.0 | 91 2 7 | Br 97%; bends GeBr₄ groups |
| 85.6 | 116.8 | A | 0.775 | 0.0 | 97 3 0 | Br 97%; bends GeBr₄ groups |
| 86.0 | 116.3 | A | 1.10 | 0.1 | 92 5 3 | Br 97%; bends GeBr₄ groups |
| 86.6 | 115.5 | A | 0.261 | 0.0 | 29 21 50 | Br 98%; bends GeBr₄ groups |
| 87.6 | 114.1 | A | 21.3 | 1.3 | 99 0 1 | Br 91%; bends GeBr₄ groups |
| 89.7 | 111.5 | A | 49.7 | 2.9 | 97 0 3 | Br 79%, Ba 20% |
| 89.9 | 111.3 | A | 0.366 | 0.0 | 95 0 5 | Br 66%, Ba 33% |
| 91.3 | 109.5 | A | 1.87 | 0.1 | 91 0 9 | Br 82%, Ba 17% |
| 93.8 | 106.6 | A | 1.01 | 0.1 | 60 0 40 | Br 98%; bends GeBr₄ groups |
| 98.9 | 101.1 | A | 0.0150 | 0.0 | 37 10 53 | Br 70%, Ba 29% |
| 99.5 | 100.5 | A | 0.0011 | 0.0 | 10 33 57 | Br 76%, Ba 24% |
| 104.4 | 95.8 | A | 5.89 | 0.3 | 0 100 0 | Br 91% |
| 105.3 | 95.0 | A | 11.0 | 0.6 | 24 1 75 | Br 94% |
| 106.6 | 93.8 | A | 8.21 | 0.5 | 67 32 2 | Br 80%, Ge 18%; bends GeBr₄ groups |
| 107.1 | 93.3 | A | 17.2 | 1.0 | 35 63 2 | Br 80%; bends GeBr₄ groups |
| 107.2 | 93.2 | A | 40.6 | 2.4 | 90 4 6 | Br 80%; bends GeBr₄ groups |
| 108.4 | 92.2 | A | 1.08 | 0.1 | 27 64 9 | Br 79%, Ge 19%; bends GeBr₄ groups |
| 108.8 | 92.0 | A | 3.73 | 0.2 | 7 1 91 | Br 79%, Ge 19%; bends GeBr₄ groups |
| 109.2 | 91.6 | A | 1.23 | 0.1 | 55 3 42 | Br 79%, Ge 17%; bends GeBr₄ groups |
| 109.6 | 91.2 | A | 0.616 | 0.0 | 0 5 95 | Br 84%, Ge 16%; bends GeBr₄ groups |
| 109.9 | 91.0 | A | 13.0 | 0.8 | 0 99 1 | Br 83%, Ge 16%; bends GeBr₄ groups |
| 110.8 | 90.2 | A | 10.5 | 0.6 | 4 3 94 | Br 82%, Ge 16%; bends GeBr₄ groups |
| 111.0 | 90.1 | A | 14.9 | 0.9 | 2 16 82 | Br 81%, Ge 15%; bends GeBr₄ groups |
| 111.2 | 89.9 | A | 6.21 | 0.4 | 2 12 86 | Br 82%, Ge 16%; bends GeBr₄ groups |
| 111.7 | 89.5 | A | 1.03 | 0.1 | 4 94 1 | Br 83%, Ge 16%; bends GeBr₄ groups |
| 112.1 | 89.2 | A | 0.678 | 0.0 | 41 10 49 | Br 83%, Ge 16%; bends GeBr₄ groups |
| 112.9 | 88.6 | A | 14.1 | 0.8 | 0 98 2 | Br 77%; bends GeBr₄ groups |
| 113.1 | 88.4 | A | 0.464 | 0.0 | 50 8 42 | Br 83%, Ge 17%; bends GeBr₄ groups |
| 114.0 | 87.7 | A | 0.321 | 0.0 | 1 98 1 | Br 55%, Ba 40% |
| 117.2 | 85.3 | A | 45.0 | 2.6 | 18 0 82 | Br 79%, Ge 17%; bends GeBr₄ groups |
| 118.5 | 84.4 | A | 3.63 | 0.2 | 2 55 43 | Br 80%; bends GeBr₄ groups |
| 119.0 | 84.1 | A | 36.7 | 2.2 | 1 0 99 | Br 64%, Ba 26%; bends GeBr₄ groups |
| 119.2 | 83.9 | A | 0.537 | 0.0 | 0 59 41 | Br 75%; bends GeBr₄ groups |
| 119.8 | 83.5 | A | 16.3 | 1.0 | 66 0 34 | Br 62%, Ba 30% |
| 125.4 | 79.7 | A | 111 | 6.6 | 76 0 24 | Br 70%, Ba 29% |
| 126.0 | 79.4 | A | 149 | 8.7 | 0 100 0 | Br 62%, Ba 38% |
| 128.7 | 77.7 | A | 0.0280 | 0.0 | 17 83 1 | Br 77%, Ba 22% |
| 132.0 | 75.7 | A | 0.0167 | 0.0 | 37 0 62 | Br 94% |
| 132.8 | 75.3 | A | 0.188 | 0.0 | 2 95 3 | Br 79%, Ba 20% |
| 133.3 | 75.0 | A | 3.05 | 0.2 | 0 100 0 | Br 94% |
| 135.7 | 73.7 | A | 64.0 | 3.8 | 8 0 92 | Br 52%, Ba 48% |
| 138.6 | 72.1 | A | 0.0332 | 0.0 | 23 1 76 | Br 63%, Ba 37% |
| 220.2 | 45.4 | A | 0.484 | 0.0 | 5 81 14 | Br 100%; stretches Ge–Br symmetrically |
| 220.7 | 45.3 | A | 5.84 | 0.3 | 11 0 89 | Br 100%; stretches Ge–Br symmetrically |
| 221.6 | 45.1 | A | 0.393 | 0.0 | 0 100 0 | Br 100%; stretches Ge–Br symmetrically |
| 222.0 | 45.0 | A | 2.60 | 0.2 | 21 0 79 | Br 100%; stretches Ge–Br symmetrically |
| 225.5 | 44.4 | A | 0.0246 | 0.0 | 4 3 93 | Br 100%; stretches Ge–Br symmetrically |
| 225.7 | 44.3 | A | 0.606 | 0.0 | 0 0 100 | Br 100%; stretches Ge–Br symmetrically |
| 306.4 | 32.6 | A | 255 | 15.0 | 50 5 46 | Ge 60%, Br 39%; stretches Ge–Br out of phase |
| 308.0 | 32.5 | A | 3.20 | 0.2 | 23 54 23 | Ge 61%, Br 39%; stretches Ge–Br out of phase |
| 309.1 | 32.4 | A | 27.9 | 1.6 | 56 37 7 | Ge 60%, Br 40%; stretches Ge–Br out of phase |
| 310.2 | 32.2 | A | 8.63 | 0.5 | 0 99 1 | Ge 61%, Br 39%; stretches Ge–Br out of phase |
| 311.2 | 32.1 | A | 133 | 7.8 | 2 95 3 | Ge 62%, Br 38%; stretches Ge–Br out of phase |
| 311.9 | 32.1 | A | 166 | 9.8 | 0 98 2 | Ge 61%, Br 39%; stretches Ge–Br out of phase |
| 314.7 | 31.8 | A | 9.73 | 0.6 | 30 32 38 | Ge 62%, Br 38%; stretches Ge–Br out of phase |
| 315.5 | 31.7 | A | 3.74 | 0.2 | 71 0 29 | Ge 61%, Br 39%; stretches Ge–Br out of phase |
| 316.1 | 31.6 | A | 99.5 | 5.9 | 78 21 1 | Ge 61%, Br 39%; stretches Ge–Br out of phase |
| 319.5 | 31.3 | A | 45.9 | 2.7 | 13 0 87 | Ge 62%, Br 38%; stretches Ge–Br out of phase |
| 320.1 | 31.2 | A | 10.1 | 0.6 | 11 0 89 | Ge 62%, Br 38%; stretches Ge–Br out of phase |
| 320.3 | 31.2 | A | 16.5 | 1.0 | 12 0 88 | Ge 62%, Br 38%; stretches Ge–Br out of phase |
| 321.3 | 31.1 | A | 171 | 10.1 | 13 0 87 | Ge 62%, Br 38%; stretches Ge–Br out of phase |
| 321.7 | 31.1 | A | 1.44 | 0.1 | 9 3 88 | Ge 62%, Br 38%; stretches Ge–Br out of phase |
| 326.7 | 30.6 | A | 0.578 | 0.0 | 0 100 0 | Ge 62%, Br 38%; stretches Ge–Br out of phase |
| 328.2 | 30.5 | A | 0.724 | 0.0 | 0 100 0 | Ge 62%, Br 38%; stretches Ge–Br out of phase |
| 329.8 | 30.3 | A | 22.1 | 1.3 | 68 0 32 | Ge 63%, Br 37%; stretches Ge–Br out of phase |
| 332.9 | 30.0 | A | 9.55 | 0.6 | 24 0 76 | Ge 63%, Br 37%; stretches Ge–Br out of phase |

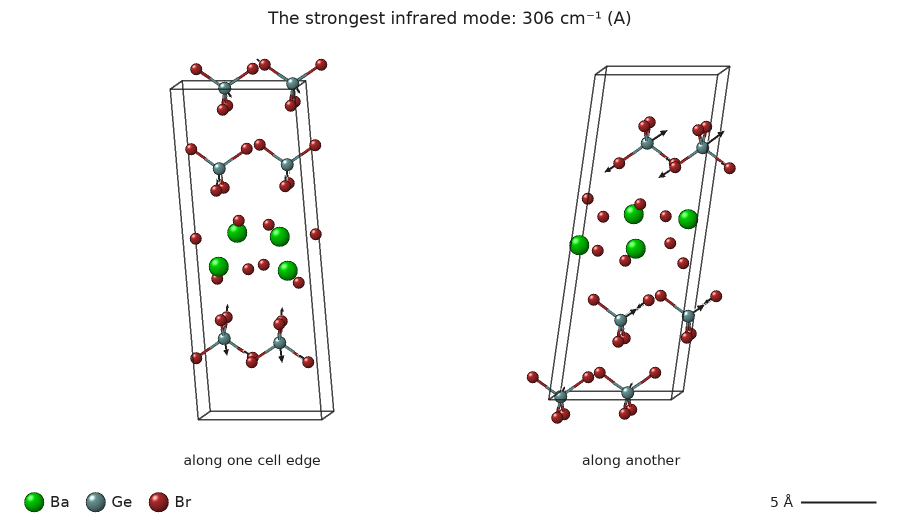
The strongest infrared mode of polymorph S1 of Ba2Ge3Br16, at 306 cm⁻¹ (A). Its kinetic energy and motion: Ge 60%, Br 39%; stretches Ge–Br out of phase. The arrows give the atoms' displacements, much enlarged and seen along two edges of the cell. Those under 15% of the largest are left out.

## The spectrum

A line's oscillator tensor is S(αβ) = 4π(e²/4πε₀) p(α) p(β)/V, with e²/4πε₀ = 14.400 eV Å and V = 1490.60 Å³, times 521.47² to put it in cm⁻². With ε∞, from the permittivity's run, in the last row:

| cm⁻¹ | S xx | yy | zz | yz | xz | xy |
| --- | --- | --- | --- | --- | --- | --- |
| 11.5 | 0 | 1 | 0 | 0 | 0 | 0 |
| 14.2 | 0 | 1 | 0 | 0 | 0 | 0 |
| 18.1 | 0 | 0 | 0 | 0 | 0 | 0 |
| 20.6 | 0 | 0 | 2 | 0 | 1 | 0 |
| 24.6 | 0 | 4 | 0 | -1 | 0 | 1 |
| 25.2 | 6 | 1 | 0 | 1 | -2 | -2 |
| 26.4 | 22 | 0 | 3 | 0 | -8 | -1 |
| 26.9 | 0 | 0 | 1 | 0 | 0 | 0 |
| 27.1 | 2 | 0 | 1 | 0 | -1 | 0 |
| 27.7 | 0 | 0 | 2 | 0 | 0 | 0 |
| 28.7 | 1 | 0 | 0 | 0 | 0 | 0 |
| 29.7 | 1 | 0 | 5 | -1 | 2 | 0 |
| 31.2 | 0 | 1 | 3 | 2 | -1 | -1 |
| 31.3 | 1 | 0 | 0 | 0 | 0 | 0 |
| 31.7 | 7 | 0 | 0 | 0 | -1 | 0 |
| 32.5 | 0 | 0 | 5 | 0 | 1 | 0 |
| 33.1 | 1 | 2 | 3 | -2 | -2 | 2 |
| 33.9 | 0 | 0 | 0 | 0 | 0 | 0 |
| 34.2 | 0 | 7 | 0 | 1 | 0 | 0 |
| 35.9 | 0 | 0 | 0 | 0 | 0 | 0 |
| 36.3 | 0 | 0 | 0 | 0 | 0 | 0 |
| 37.2 | 1 | 8 | 0 | 1 | 0 | -3 |
| 37.5 | 0 | 1 | 1 | 1 | 0 | 0 |
| 38.0 | 0 | 1 | 0 | 0 | 0 | -1 |
| 38.6 | 1 | 3 | 0 | 1 | 0 | 2 |
| 39.0 | 1 | 0 | 1 | -1 | -1 | 1 |
| 39.6 | 0 | 3 | 0 | 0 | 0 | 0 |
| 41.5 | 1 | 0 | 4 | 0 | -2 | 0 |
| 42.0 | 0 | 1 | 5 | 2 | 1 | 0 |
| 42.9 | 0 | 8 | 1 | -3 | 1 | -2 |
| 44.2 | 0 | 2 | 3 | -2 | -1 | 1 |
| 45.8 | 16 | 0 | 0 | 0 | 0 | -1 |
| 48.3 | 5 | 18 | 0 | -3 | -1 | 10 |
| 48.9 | 18 | 0 | 0 | 0 | 3 | 2 |
| 51.4 | 69 | 1 | 2 | 1 | -10 | -8 |
| 53.5 | 0 | 0 | 0 | 0 | 0 | 0 |
| 55.8 | 1 | 31 | 0 | 0 | 0 | 5 |
| 56.3 | 0 | 21 | 0 | 2 | 0 | -1 |
| 57.6 | 2 | 0 | 0 | 0 | 0 | 0 |
| 61.3 | 0 | 0 | 0 | 0 | 0 | 0 |
| 62.6 | 0 | 169 | 0 | -1 | 0 | 5 |
| 65.4 | 0 | 0 | 0 | 0 | 0 | 0 |
| 69.1 | 0 | 0 | 0 | 0 | 0 | 0 |
| 69.3 | 0 | 0 | 0 | 0 | 0 | 0 |
| 72.2 | 1 | 12 | 0 | -1 | 0 | 3 |
| 72.8 | 47 | 0 | 0 | 0 | -3 | 4 |
| 74.6 | 0 | 0 | 0 | 0 | 0 | 0 |
| 74.8 | 56 | 10 | 0 | 2 | -4 | -24 |
| 77.5 | 0 | 5 | 0 | 0 | 0 | -1 |
| 78.9 | 53 | 92 | 3 | -16 | -12 | 70 |
| 79.1 | 849 | 76 | 59 | -67 | -224 | 254 |
| 79.7 | 92 | 703 | 7 | 69 | -25 | -254 |
| 79.7 | 51 | 77 | 2 | 11 | -9 | -63 |
| 81.3 | 8 | 2 | 3 | 3 | -5 | -4 |
| 82.5 | 0 | 0 | 1 | 0 | 0 | 0 |
| 83.2 | 192 | 0 | 367 | 0 | -265 | 0 |
| 83.6 | 4 | 0 | 3 | -1 | -3 | 1 |
| 84.3 | 15 | 0 | 1 | 1 | -4 | -2 |
| 85.6 | 51 | 1 | 0 | 0 | -1 | -8 |
| 86.0 | 69 | 4 | 2 | -3 | -11 | 16 |
| 86.6 | 5 | 4 | 9 | 6 | 7 | 4 |
| 87.6 | 1429 | 0 | 11 | -1 | -123 | 15 |
| 89.7 | 3250 | 0 | 116 | 3 | -614 | -16 |
| 89.9 | 23 | 0 | 1 | 0 | -6 | 0 |
| 91.3 | 115 | 0 | 12 | -1 | -37 | 2 |
| 93.8 | 41 | 0 | 28 | -2 | -34 | 2 |
| 98.9 | 0 | 0 | 1 | 0 | 0 | 0 |
| 99.5 | 0 | 0 | 0 | 0 | 0 | 0 |
| 104.4 | 1 | 398 | 0 | 3 | 0 | 20 |
| 105.3 | 179 | 5 | 560 | -51 | 316 | -29 |
| 106.6 | 372 | 175 | 9 | -40 | -58 | 255 |
| 107.1 | 408 | 728 | 27 | 141 | -106 | -545 |
| 107.2 | 2464 | 110 | 176 | -139 | -659 | 521 |
| 108.4 | 20 | 47 | 6 | 17 | 11 | 31 |
| 108.8 | 19 | 3 | 230 | -28 | -65 | 8 |
| 109.2 | 46 | 3 | 35 | 10 | -40 | -11 |
| 109.6 | 0 | 2 | 40 | 9 | 2 | 0 |
| 109.9 | 3 | 871 | 9 | 87 | -5 | -48 |
| 110.8 | 27 | 19 | 668 | 113 | 133 | 23 |
| 111.0 | 22 | 164 | 824 | -368 | 135 | -60 |
| 111.2 | 9 | 50 | 361 | 134 | -58 | -22 |
| 111.7 | 3 | 65 | 1 | -8 | -2 | 14 |
| 112.1 | 19 | 5 | 22 | -10 | 21 | -9 |
| 112.9 | 2 | 935 | 17 | 127 | 5 | 38 |
| 113.1 | 16 | 2 | 13 | 6 | 14 | 6 |
| 114.0 | 0 | 21 | 0 | 2 | 0 | 2 |
| 117.2 | 553 | 1 | 2495 | 41 | 1175 | 19 |
| 118.5 | 5 | 135 | 106 | -120 | 22 | -25 |
| 119.0 | 14 | 2 | 2468 | 71 | -184 | -5 |
| 119.2 | 0 | 22 | 15 | -18 | 0 | 1 |
| 119.8 | 726 | 1 | 375 | -17 | -522 | 23 |
| 125.4 | 5746 | 17 | 1779 | -175 | 3197 | -315 |
| 126.0 | 8 | 10046 | 6 | 238 | 7 | 285 |
| 128.7 | 0 | 2 | 0 | 0 | 0 | 1 |
| 132.0 | 0 | 0 | 1 | 0 | 1 | 0 |
| 132.8 | 0 | 12 | 0 | 2 | 0 | -2 |
| 133.3 | 0 | 207 | 0 | -2 | 0 | 2 |
| 135.7 | 348 | 0 | 3988 | -8 | -1178 | 2 |
| 138.6 | 1 | 0 | 2 | 0 | -1 | 0 |
| 220.2 | 2 | 27 | 4 | 11 | 3 | 7 |
| 220.7 | 42 | 0 | 353 | -5 | 122 | -2 |
| 221.6 | 0 | 27 | 0 | 1 | 0 | 0 |
| 222.0 | 37 | 0 | 139 | -1 | 72 | 0 |
| 225.5 | 0 | 0 | 2 | 0 | 0 | 0 |
| 225.7 | 0 | 0 | 41 | -1 | 1 | 0 |
| 306.4 | 8560 | 839 | 7862 | -2568 | -8204 | 2680 |
| 308.0 | 50 | 117 | 50 | 76 | -50 | -77 |
| 309.1 | 1056 | 705 | 130 | 303 | -371 | -863 |
| 310.2 | 1 | 579 | 5 | 55 | 2 | 19 |
| 311.2 | 143 | 8601 | 280 | 1552 | 200 | 1109 |
| 311.9 | 2 | 11048 | 213 | 1535 | 20 | 145 |
| 314.7 | 195 | 212 | 252 | -231 | 221 | -203 |
| 315.5 | 180 | 0 | 73 | -5 | 115 | -9 |
| 316.1 | 5259 | 1400 | 81 | -336 | 652 | -2714 |
| 319.5 | 418 | 0 | 2689 | 0 | 1061 | 0 |
| 320.1 | 72 | 3 | 606 | -43 | 209 | -15 |
| 320.3 | 129 | 1 | 985 | 23 | 357 | 8 |
| 321.3 | 1551 | 12 | 10027 | -343 | 3943 | -135 |
| 321.7 | 9 | 3 | 86 | -17 | 27 | -5 |
| 326.7 | 0 | 39 | 0 | -1 | 0 | 1 |
| 328.2 | 0 | 49 | 0 | 0 | 0 | 0 |
| 329.8 | 1011 | 5 | 481 | -49 | 697 | -71 |
| 332.9 | 155 | 1 | 491 | 16 | 276 | 9 |
| ε∞ | 3.276 | 3.092 | 3.327 | 0.000 | 0.038 | 0.004 |

Each line is a damped oscillator, which adds S/(ω₀² − ω² − iγω) to ε∞. A harmonic calculation gives no γ, so for drawing and tabulating the curves it is set to 3 cm⁻¹ plus 2% of ω₀, which is a setting and not a result. The peaks' heights rest on that, and their areas don't. With the complex index N = √ε, the reflectivity at normal incidence is |(N − 1)/(N + 1)|² and the absorption coefficient is 4πω Im N, with ω in cm⁻¹. Where a line is strong enough for its longitudinal frequency to lie well above it compared with the damping, the real part of the permittivity along its polarisation is negative over much of the range between the two, so light of that polarisation is strongly reflected there (a reststrahlen band), with a peak reflectivity that depends on the assumed damping. The permittivity has off-diagonal entries, which mix the polarisations, so these curves from its diagonal are approximate.

| cm⁻¹ | ε xx (real, imaginary) | ε yy (real, imaginary) | ε zz (real, imaginary) | Reflectivity along x, y, z (%) | Mean absorption (cm⁻¹) |
| --- | --- | --- | --- | --- | --- |
| 4 | 5.22, 0.00 | 4.57, 0.00 | 4.69, 0.00 | 15.3 13.1 13.5 | 0.0440 |
| 8 | 5.23, 0.01 | 4.58, 0.01 | 4.69, 0.01 | 15.3 13.2 13.6 | 0.208 |
| 12 | 5.26, 0.02 | 4.58, 0.04 | 4.71, 0.01 | 15.4 13.2 13.6 | 0.739 |
| 16 | 5.29, 0.03 | 4.58, 0.03 | 4.73, 0.02 | 15.5 13.2 13.7 | 1.05 |
| 20 | 5.36, 0.05 | 4.62, 0.02 | 4.75, 0.05 | 15.7 13.3 13.8 | 2.38 |
| 24 | 5.47, 0.18 | 4.65, 0.07 | 4.77, 0.05 | 16.1 13.4 13.8 | 6.67 |
| 28 | 5.23, 0.23 | 4.66, 0.05 | 4.76, 0.12 | 15.3 13.5 13.8 | 10.3 |
| 32 | 5.30, 0.16 | 4.73, 0.08 | 4.72, 0.13 | 15.6 13.7 13.7 | 11.3 |
| 36 | 5.40, 0.10 | 4.73, 0.13 | 4.73, 0.07 | 15.9 13.7 13.7 | 10.2 |
| 40 | 5.51, 0.11 | 4.72, 0.13 | 4.79, 0.08 | 16.2 13.7 13.9 | 11.8 |
| 44 | 5.67, 0.17 | 4.77, 0.13 | 4.78, 0.08 | 16.7 13.8 13.9 | 15.3 |
| 48 | 5.77, 0.31 | 4.86, 0.17 | 4.84, 0.05 | 17.0 14.1 14.0 | 23.4 |
| 52 | 5.61, 0.45 | 4.96, 0.15 | 4.90, 0.05 | 16.6 14.5 14.2 | 30.5 |
| 56 | 5.80, 0.20 | 5.03, 0.35 | 4.97, 0.05 | 17.1 14.8 14.5 | 30.9 |
| 60 | 6.09, 0.19 | 5.19, 0.38 | 5.05, 0.06 | 17.9 15.3 14.8 | 34.4 |
| 64 | 6.44, 0.25 | 4.78, 0.57 | 5.15, 0.07 | 18.9 14.0 15.1 | 52.2 |
| 68 | 6.93, 0.38 | 5.08, 0.26 | 5.28, 0.09 | 20.2 14.9 15.5 | 43.0 |
| 72 | 7.64, 0.78 | 5.48, 0.38 | 5.45, 0.14 | 22.1 16.2 16.0 | 76.0 |
| 76 | 8.54, 1.69 | 6.05, 0.92 | 5.70, 0.26 | 24.6 18.2 16.8 | 168 |
| 80 | 7.38, 3.69 | 4.55, 2.61 | 5.89, 0.65 | 24.7 17.0 17.5 | 463 |
| 84 | 8.56, 3.60 | 4.17, 0.71 | 5.32, 1.08 | 26.5 12.1 16.2 | 355 |
| 88 | 7.57, 9.24 | 4.79, 0.38 | 5.52, 0.62 | 34.9 14.0 16.4 | 625 |
| 92 | -0.16, 5.38 | 5.30, 0.34 | 5.70, 0.53 | 32.8 15.6 16.9 | 713 |
| 96 | 2.22, 1.83 | 5.87, 0.45 | 6.21, 0.50 | 9.7 17.4 18.3 | 308 |
| 100 | 4.32, 1.50 | 6.66, 0.81 | 7.00, 0.76 | 13.8 19.7 20.6 | 275 |
| 104 | 6.29, 3.24 | 7.47, 2.24 | 7.98, 1.93 | 21.9 22.9 23.6 | 598 |
| 108 | 2.12, 6.16 | 6.37, 3.91 | 7.95, 3.47 | 28.8 23.4 25.3 | 1279 |
| 112 | 2.17, 2.34 | 4.89, 3.91 | 6.18, 4.92 | 12.3 21.2 25.3 | 1159 |
| 116 | 4.01, 2.44 | 5.12, 2.40 | 7.08, 6.59 | 15.4 17.8 29.7 | 1090 |
| 120 | 4.39, 3.62 | 7.43, 3.21 | 1.03, 6.96 | 19.7 24.0 33.4 | 1566 |
| 124 | 4.56, 7.28 | 9.17, 9.97 | 1.82, 4.09 | 30.3 36.7 21.4 | 2104 |
| 128 | -2.39, 4.80 | -4.26, 9.54 | 1.26, 2.72 | 44.6 53.0 15.6 | 3009 |
| 132 | -0.77, 1.61 | -2.62, 2.84 | 3.16, 2.72 | 32.4 51.1 14.9 | 2014 |
| 136 | 0.14, 1.11 | -0.98, 1.24 | 0.82, 5.49 | 14.4 40.3 29.5 | 1919 |
| 140 | 0.67, 0.53 | 0.12, 0.64 | -0.51, 1.83 | 3.0 14.2 27.0 | 1122 |
| 144 | 1.19, 0.31 | 0.80, 0.40 | 0.59, 0.73 | 0.7 1.4 5.1 | 465 |
| 148 | 1.55, 0.21 | 1.26, 0.27 | 1.27, 0.40 | 1.4 0.7 1.1 | 236 |
| 152 | 1.82, 0.16 | 1.59, 0.20 | 1.70, 0.26 | 2.3 1.5 2.0 | 151 |
| 156 | 2.02, 0.12 | 1.83, 0.15 | 2.00, 0.19 | 3.1 2.3 3.0 | 109 |
| 160 | 2.19, 0.10 | 2.03, 0.12 | 2.23, 0.14 | 3.8 3.1 4.0 | 83.9 |
| 164 | 2.32, 0.09 | 2.19, 0.10 | 2.41, 0.11 | 4.3 3.8 4.7 | 67.9 |
| 168 | 2.44, 0.07 | 2.32, 0.09 | 2.55, 0.09 | 4.8 4.3 5.3 | 56.8 |
| 172 | 2.53, 0.06 | 2.43, 0.07 | 2.67, 0.08 | 5.2 4.8 5.8 | 48.9 |
| 176 | 2.62, 0.06 | 2.52, 0.06 | 2.77, 0.07 | 5.6 5.2 6.2 | 43.1 |
| 180 | 2.70, 0.05 | 2.61, 0.06 | 2.86, 0.06 | 5.9 5.5 6.6 | 38.7 |
| 184 | 2.76, 0.05 | 2.68, 0.05 | 2.94, 0.06 | 6.2 5.8 6.9 | 35.4 |
| 188 | 2.83, 0.04 | 2.75, 0.05 | 3.01, 0.05 | 6.5 6.1 7.2 | 33.0 |
| 192 | 2.88, 0.04 | 2.81, 0.04 | 3.08, 0.05 | 6.7 6.4 7.5 | 31.3 |
| 196 | 2.93, 0.04 | 2.86, 0.04 | 3.14, 0.05 | 6.9 6.6 7.8 | 30.3 |
| 200 | 2.98, 0.04 | 2.91, 0.04 | 3.20, 0.05 | 7.1 6.8 8.0 | 30.0 |
| 204 | 3.03, 0.04 | 2.96, 0.04 | 3.26, 0.05 | 7.3 7.0 8.2 | 30.6 |
| 208 | 3.07, 0.04 | 3.01, 0.04 | 3.32, 0.06 | 7.5 7.2 8.5 | 33.0 |
| 212 | 3.12, 0.04 | 3.06, 0.04 | 3.39, 0.08 | 7.7 7.4 8.8 | 39.7 |
| 216 | 3.16, 0.05 | 3.10, 0.05 | 3.47, 0.15 | 7.9 7.6 9.1 | 60.2 |
| 220 | 3.19, 0.08 | 3.13, 0.07 | 3.44, 0.32 | 8.0 7.7 9.1 | 116 |
| 224 | 3.19, 0.06 | 3.15, 0.06 | 3.26, 0.24 | 8.0 7.8 8.3 | 94.2 |
| 228 | 3.23, 0.04 | 3.20, 0.04 | 3.30, 0.12 | 8.1 8.0 8.4 | 55.7 |
| 232 | 3.27, 0.04 | 3.24, 0.04 | 3.38, 0.08 | 8.3 8.2 8.7 | 41.9 |
| 236 | 3.31, 0.04 | 3.28, 0.04 | 3.44, 0.06 | 8.5 8.3 9.0 | 38.1 |
| 240 | 3.35, 0.04 | 3.33, 0.05 | 3.50, 0.05 | 8.6 8.5 9.2 | 37.8 |
| 244 | 3.40, 0.04 | 3.38, 0.05 | 3.55, 0.05 | 8.8 8.7 9.4 | 39.3 |
| 248 | 3.44, 0.04 | 3.42, 0.05 | 3.60, 0.05 | 9.0 8.9 9.6 | 42.0 |
| 252 | 3.48, 0.05 | 3.48, 0.06 | 3.66, 0.06 | 9.1 9.1 9.8 | 45.9 |
| 256 | 3.53, 0.05 | 3.53, 0.06 | 3.72, 0.06 | 9.3 9.3 10.0 | 51.0 |
| 260 | 3.59, 0.06 | 3.60, 0.07 | 3.78, 0.07 | 9.5 9.6 10.3 | 57.7 |
| 264 | 3.65, 0.07 | 3.67, 0.08 | 3.85, 0.08 | 9.8 9.9 10.5 | 66.3 |
| 268 | 3.72, 0.08 | 3.75, 0.10 | 3.92, 0.09 | 10.0 10.2 10.8 | 77.6 |
| 272 | 3.79, 0.10 | 3.85, 0.12 | 4.01, 0.11 | 10.3 10.5 11.2 | 92.6 |
| 276 | 3.89, 0.12 | 3.96, 0.14 | 4.11, 0.13 | 10.7 11.0 11.5 | 113 |
| 280 | 4.00, 0.15 | 4.09, 0.18 | 4.24, 0.16 | 11.1 11.5 12.0 | 142 |
| 284 | 4.15, 0.20 | 4.27, 0.23 | 4.39, 0.21 | 11.7 12.1 12.6 | 183 |
| 288 | 4.34, 0.27 | 4.49, 0.31 | 4.59, 0.28 | 12.4 12.9 13.3 | 248 |
| 292 | 4.60, 0.41 | 4.78, 0.45 | 4.85, 0.41 | 13.4 14.0 14.2 | 356 |
| 296 | 4.97, 0.68 | 5.20, 0.69 | 5.22, 0.66 | 14.7 15.5 15.5 | 556 |
| 300 | 5.45, 1.33 | 5.80, 1.19 | 5.71, 1.25 | 16.9 17.7 17.5 | 993 |
| 304 | 5.46, 2.94 | 6.56, 2.39 | 5.78, 2.69 | 19.7 21.1 19.9 | 2056 |
| 308 | 3.37, 3.70 | 6.53, 5.17 | 4.05, 3.28 | 19.0 26.2 18.2 | 3375 |
| 312 | 2.77, 2.83 | 2.23, 7.56 | 3.89, 2.51 | 14.9 32.8 15.4 | 3999 |
| 316 | 2.20, 3.01 | -0.78, 4.31 | 4.41, 3.14 | 15.7 33.4 18.3 | 4220 |
| 320 | 1.36, 2.23 | -0.42, 2.00 | 3.07, 4.97 | 12.3 25.6 23.7 | 4128 |
| 324 | 1.29, 1.36 | 0.32, 1.05 | 0.38, 3.62 | 6.6 11.0 24.1 | 3311 |
| 328 | 1.57, 0.93 | 0.85, 0.64 | 0.49, 1.81 | 4.1 2.7 13.9 | 2089 |
| 332 | 1.64, 0.68 | 1.21, 0.42 | 0.92, 1.10 | 3.0 1.1 5.8 | 1333 |
| 336 | 1.81, 0.40 | 1.49, 0.29 | 1.24, 0.67 | 2.6 1.3 2.3 | 785 |
| 340 | 2.01, 0.25 | 1.69, 0.22 | 1.56, 0.41 | 3.1 1.9 1.8 | 477 |
| 344 | 2.17, 0.17 | 1.85, 0.17 | 1.81, 0.28 | 3.7 2.4 2.4 | 324 |
| 348 | 2.29, 0.13 | 1.98, 0.13 | 2.00, 0.20 | 4.2 2.9 3.1 | 237 |
| 352 | 2.39, 0.10 | 2.08, 0.11 | 2.15, 0.16 | 4.6 3.3 3.6 | 183 |
| 356 | 2.46, 0.08 | 2.17, 0.09 | 2.26, 0.13 | 4.9 3.7 4.1 | 147 |
| 360 | 2.53, 0.07 | 2.24, 0.08 | 2.36, 0.10 | 5.2 4.0 4.5 | 121 |
| 364 | 2.58, 0.06 | 2.30, 0.07 | 2.44, 0.08 | 5.4 4.2 4.8 | 102 |
| 368 | 2.63, 0.05 | 2.35, 0.06 | 2.51, 0.07 | 5.6 4.4 5.1 | 86.9 |
| 372 | 2.67, 0.04 | 2.40, 0.05 | 2.56, 0.06 | 5.8 4.6 5.3 | 75.4 |
| 376 | 2.71, 0.04 | 2.44, 0.04 | 2.61, 0.05 | 6.0 4.8 5.6 | 66.1 |
| 380 | 2.74, 0.03 | 2.48, 0.04 | 2.66, 0.05 | 6.1 5.0 5.7 | 58.6 |
| 384 | 2.77, 0.03 | 2.51, 0.03 | 2.69, 0.04 | 6.2 5.1 5.9 | 52.4 |
| 388 | 2.79, 0.03 | 2.54, 0.03 | 2.73, 0.04 | 6.3 5.2 6.0 | 47.2 |

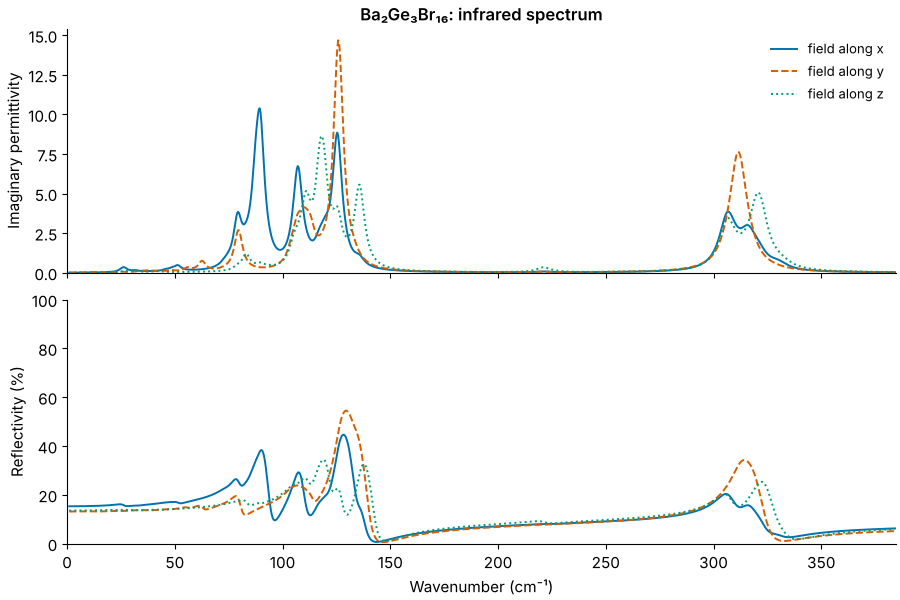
The imaginary permittivity (top) and the reflectivity at normal incidence (bottom) of polymorph S1 of Ba2Ge3Br16, for light polarised along each Cartesian axis. Each line has an assumed width of 3 cm⁻¹ plus 2% of its frequency.

Without damping, the widest bands of negative permittivity are 126–134 cm⁻¹ along x; 316–324 cm⁻¹ along y; 136–143 cm⁻¹ along z. The widest bands were found on a grid that stops at some weak modes' narrow breaks and steps over others; with no break under 0.5 cm⁻¹ ending one, the widest is 126–140 cm⁻¹ along y; only bands with an end that moves by over 3% are named, and only for this ordering.

## Error bars

The whole strength is 1700 ± 15 km/mol per formula unit. Worked out again, it changes by 14.8 with the Born charges raised by the program's estimate of their error.

The error bars are numerical, and rounded up. They leave out the functional's own error, which is usually the larger, and all effects of temperature.

## Limits

Widths are assumed. Overtones, combinations, free carriers and the shifts that a powder's grains cause are left out.
